# The orderings of Ce3Tl2Zn2O9 on framework F1

The nominal charges in Ce3Tl2Zn2O9 are Ce +4, Tl +1, Zn +2 and O -2. This lists ways in which its elements can be arranged on one framework, each relaxed, atoms and cell together. These energies come from a learned interatomic potential, not from DFT, and are for static structures at zero pressure.

Framework F1 was taken from state S8. In its cell of 64 atoms, Zn and Tl share sites, which gives 12870 arrangements. With the shared sites taken as alike it has space group P1, and 1 symmetry operations map the cell on itself. 1249 distinct ones were relaxed. A lattice cluster expansion proposed most of them, by importance sampling, but every energy is the potential's own. In 874 the atoms left the framework as they relaxed.

The mean cell, in Å and degrees: a 7.716, b 7.712, c 16.300, α 97.0, β 95.1, γ 89.9
Its other atoms, in fractional coordinates:
Ce 0.840 0.623 0.490
Ce 0.840 0.120 0.490
Ce 0.556 0.319 0.327
Ce 0.119 0.411 0.659
Ce 0.624 0.411 0.655
Ce 0.552 0.837 0.324
Ce 0.337 0.122 0.492
Ce 0.337 0.622 0.492
Ce 0.061 0.829 0.325
Ce 0.617 0.910 0.655
Ce 0.120 0.924 0.658
Ce 0.057 0.331 0.326
O 0.420 0.160 0.930
O 0.621 0.667 0.727
O 0.534 0.055 0.239
O 0.724 0.751 0.234
O 0.263 0.080 0.072
O 0.572 0.100 0.406
O 0.773 0.994 0.067
O 0.633 0.189 0.735
O 0.824 0.851 0.403
O 0.823 0.350 0.410
O 0.856 0.390 0.577
O 0.603 0.142 0.569
O 0.931 0.489 0.749
O 0.604 0.639 0.564
O 0.033 0.569 0.246
O 0.072 0.101 0.409
O 0.357 0.393 0.584
O 0.907 0.115 0.927
O 0.300 0.510 0.761
O 0.137 0.197 0.743
O 0.045 0.049 0.242
O 0.302 0.322 0.248
O 0.567 0.595 0.392
O 0.778 0.314 0.242
O 0.868 0.511 0.050
O 0.371 0.923 0.738
O 0.323 0.349 0.414
O 0.319 0.853 0.406
O 0.105 0.141 0.576
O 0.105 0.649 0.585
O 0.354 0.894 0.572
O 0.853 0.895 0.571
O 0.074 0.602 0.412
O 0.318 0.780 0.235
O 0.896 0.916 0.740
O 0.727 0.734 0.904
The shared sites:
1 0.489 0.765 0.083
2 0.778 0.049 0.185
3 0.272 0.070 0.189
4 0.886 0.178 0.808
5 0.702 0.477 0.942
6 0.163 0.453 0.877
7 0.416 0.302 0.056
8 0.855 0.710 0.802
9 0.416 0.179 0.804
10 0.973 0.226 0.044
11 0.793 0.528 0.173
12 0.431 0.727 0.817
13 0.230 0.557 0.171
14 0.678 0.986 0.946
15 0.988 0.769 0.042
16 0.222 0.983 0.947

Each line gives the elements on the shared sites in that order, the space group before relaxing if it isn't P1, the number of arrangements that symmetry makes the same as this one, the relaxed volume in Å³/atom, and the energy in meV per atom above the lowest state of Ce3Tl2Zn2O9 that the search found. These are the 100 lowest of the 1249, in no order.

Tl Zn Zn Zn Zn Tl Tl Zn Zn Zn Tl Tl Tl Zn Tl Tl, ×1, 14.91, +26.5, left the framework
Tl Zn Zn Zn Zn Tl Tl Zn Zn Tl Tl Tl Zn Tl Zn Tl, ×1, 14.92, +17.5, left the framework
Tl Zn Zn Zn Zn Tl Tl Zn Tl Zn Zn Tl Tl Zn Tl Tl, ×1, 14.70, +30.7
Zn Zn Zn Zn Tl Tl Tl Tl Zn Tl Zn Zn Tl Tl Tl Zn, ×1, 14.65, +21.6
Tl Zn Zn Zn Tl Tl Tl Tl Zn Zn Tl Zn Zn Zn Tl Tl, ×1, 14.72, +11.3
Tl Zn Zn Tl Tl Tl Tl Zn Zn Tl Zn Zn Tl Zn Zn Tl, ×1, 14.71, +18.8
Tl Zn Zn Zn Tl Tl Tl Tl Zn Zn Zn Zn Tl Tl Tl Zn, ×1, 14.84, +16.1
Tl Zn Zn Zn Tl Tl Tl Tl Zn Tl Zn Zn Zn Tl Tl Zn, ×1, 14.63, +29.0
Tl Zn Zn Zn Tl Tl Zn Zn Tl Zn Tl Tl Zn Tl Zn Tl, ×1, 14.93, +18.1, left the framework
Tl Zn Zn Zn Tl Tl Tl Zn Zn Tl Tl Zn Tl Zn Zn Tl, ×1, 14.59, +25.4
Tl Zn Zn Zn Tl Tl Zn Zn Zn Tl Zn Tl Tl Zn Tl Tl, ×1, 14.72, +14.7, left the framework
Tl Zn Zn Zn Tl Tl Tl Zn Tl Tl Zn Zn Tl Zn Zn Tl, ×1, 14.86, +19.6, left the framework
Tl Zn Zn Zn Tl Tl Tl Zn Zn Zn Tl Zn Zn Tl Tl Tl, ×1, 14.77, +18.1
Zn Zn Zn Tl Zn Tl Tl Zn Zn Tl Zn Zn Tl Tl Tl Tl, ×1, 14.86, +29.3
Tl Zn Zn Zn Tl Tl Tl Zn Zn Zn Tl Tl Zn Zn Tl Tl, ×1, 14.69, +6.0
Tl Zn Tl Zn Zn Tl Zn Zn Zn Tl Zn Zn Tl Tl Tl Tl, ×1, 14.61, +30.5
Tl Zn Zn Zn Tl Tl Tl Zn Zn Zn Zn Tl Tl Tl Tl Zn, ×1, 14.73, +14.7
Tl Zn Zn Zn Tl Tl Tl Zn Tl Zn Zn Tl Zn Zn Tl Tl, ×1, 14.75, +24.8
Tl Zn Tl Zn Tl Tl Tl Zn Tl Zn Zn Zn Tl Zn Zn Tl, ×1, 14.92, +24.9
Tl Zn Zn Zn Zn Tl Tl Tl Zn Zn Tl Zn Tl Zn Tl Tl, ×1, 14.84, +28.3
Tl Zn Zn Zn Tl Zn Tl Zn Zn Tl Zn Tl Tl Tl Zn Tl, ×1, 14.93, +22.3
Tl Zn Zn Tl Tl Tl Tl Zn Zn Zn Zn Tl Zn Tl Zn Tl, ×1, 14.63, +20.6
Tl Zn Zn Zn Tl Tl Tl Tl Zn Zn Zn Tl Tl Zn Tl Zn, ×1, 14.54, +26.7
Tl Zn Zn Tl Tl Tl Tl Zn Zn Zn Zn Tl Zn Zn Tl Tl, ×1, 14.70, +29.4
Tl Zn Zn Zn Tl Tl Tl Zn Zn Zn Tl Tl Zn Tl Zn Tl, ×1, 14.68, +22.5
Zn Zn Zn Zn Tl Tl Tl Tl Zn Tl Zn Tl Tl Zn Tl Zn, ×1, 14.96, +27.5
Tl Zn Tl Zn Tl Tl Tl Tl Zn Zn Zn Zn Zn Tl Zn Tl, ×1, 15.03, +28.3, left the framework
Tl Zn Zn Zn Zn Tl Tl Tl Zn Tl Zn Zn Tl Zn Tl Tl, ×1, 14.87, +19.8, left the framework
Tl Zn Zn Zn Tl Tl Tl Zn Zn Zn Zn Tl Tl Tl Zn Tl, ×1, 14.70, +22.4
Tl Zn Zn Zn Tl Tl Tl Zn Zn Tl Zn Tl Zn Zn Tl Tl, ×1, 14.70, +20.0
Tl Zn Zn Zn Tl Tl Tl Zn Zn Zn Zn Tl Tl Zn Tl Tl, ×1, 14.70, +2.2
Tl Zn Zn Zn Zn Tl Tl Zn Zn Tl Zn Zn Tl Tl Tl Tl, ×1, 14.68, +21.5
Tl Zn Zn Zn Tl Tl Tl Zn Zn Zn Tl Tl Zn Tl Tl Zn, ×1, 14.67, +20.2
Zn Zn Zn Zn Tl Tl Tl Zn Zn Tl Zn Tl Tl Zn Tl Tl, ×1, 14.85, +10.2
Tl Zn Zn Tl Zn Tl Tl Zn Tl Tl Zn Zn Tl Zn Zn Tl, ×1, 14.73, +30.9
Tl Zn Zn Zn Tl Tl Tl Tl Zn Zn Zn Tl Tl Zn Zn Tl, ×1, 14.90, +25.3, left the framework
Tl Zn Tl Zn Tl Tl Tl Tl Zn Zn Zn Zn Zn Zn Tl Tl, ×1, 14.82, +26.4
Tl Zn Zn Tl Tl Tl Tl Zn Zn Tl Zn Zn Tl Zn Tl Zn, ×1, 14.62, +19.3
Tl Zn Zn Zn Tl Tl Tl Tl Zn Tl Zn Zn Zn Zn Tl Tl, ×1, 14.64, +20.4
Tl Zn Zn Zn Tl Tl Tl Zn Zn Zn Zn Zn Tl Tl Tl Tl, ×1, 14.74, +20.7
Tl Zn Zn Zn Tl Tl Tl Zn Tl Tl Tl Zn Zn Zn Zn Tl, ×1, 14.85, +24.3, left the framework
Tl Zn Zn Zn Zn Tl Tl Zn Zn Tl Zn Tl Tl Zn Tl Tl, ×1, 14.91, +21.3, left the framework
Zn Zn Zn Zn Tl Tl Tl Tl Zn Tl Zn Zn Tl Zn Tl Tl, ×1, 14.87, +9.7
Tl Zn Zn Zn Tl Tl Zn Zn Zn Tl Tl Tl Zn Tl Zn Tl, ×1, 14.83, +28.8, left the framework
Tl Zn Zn Zn Tl Tl Zn Zn Tl Zn Zn Tl Tl Zn Tl Tl, ×1, 15.09, +27.9, left the framework
Tl Zn Zn Zn Tl Tl Tl Zn Tl Tl Zn Zn Tl Zn Tl Zn, ×1, 14.71, +27.7
Tl Zn Zn Zn Zn Tl Tl Zn Zn Tl Zn Tl Tl Tl Zn Tl, ×1, 15.03, +19.7, left the framework
Tl Zn Tl Zn Tl Tl Tl Zn Zn Zn Zn Tl Zn Zn Tl Tl, ×1, 14.74, +8.6
Tl Zn Zn Zn Tl Tl Tl Tl Zn Zn Zn Zn Tl Zn Tl Tl, ×1, 14.68, +6.0
Tl Zn Zn Tl Tl Tl Tl Zn Zn Tl Tl Zn Zn Zn Zn Tl, ×1, 14.86, +31.0
Zn Zn Tl Zn Tl Tl Tl Zn Zn Tl Zn Tl Zn Zn Tl Tl, ×1, 14.76, +16.0
Tl Zn Zn Zn Tl Tl Tl Zn Zn Zn Tl Tl Tl Zn Zn Tl, ×1, 14.77, +30.1
Tl Zn Zn Tl Zn Tl Tl Tl Zn Tl Zn Zn Tl Zn Zn Tl, ×1, 15.14, +25.7, left the framework
Tl Zn Zn Zn Tl Tl Tl Zn Zn Tl Zn Tl Tl Zn Tl Zn, ×1, 14.69, +15.6
Tl Zn Zn Zn Zn Zn Tl Tl Zn Tl Zn Zn Tl Tl Tl Tl, ×1, 14.85, +21.7
Tl Zn Zn Zn Tl Tl Tl Zn Tl Zn Zn Tl Tl Zn Zn Tl, ×1, 14.85, +27.9
Tl Zn Zn Zn Tl Tl Tl Tl Zn Tl Zn Tl Tl Zn Zn Zn, ×1, 14.65, +29.5
Zn Zn Zn Zn Tl Tl Tl Zn Zn Zn Tl Tl Zn Tl Tl Tl, ×1, 14.81, +29.7, left the framework
Tl Zn Zn Tl Zn Tl Tl Zn Zn Tl Zn Zn Tl Zn Tl Tl, ×1, 14.67, +17.9
Tl Zn Zn Zn Tl Zn Tl Zn Zn Zn Zn Tl Tl Tl Tl Tl, ×1, 14.85, +10.2
Tl Zn Zn Zn Tl Tl Tl Zn Zn Tl Zn Tl Tl Tl Zn Zn, ×1, 14.54, +17.0
Zn Zn Zn Zn Tl Tl Zn Tl Zn Tl Zn Zn Tl Tl Tl Tl, ×1, 14.59, +22.3, left the framework
Tl Zn Zn Zn Zn Tl Tl Zn Tl Tl Zn Zn Tl Zn Tl Tl, ×1, 14.87, +22.4
Tl Zn Zn Zn Tl Tl Tl Zn Zn Tl Tl Tl Zn Zn Zn Tl, ×1, 14.64, +11.4
Tl Zn Tl Zn Tl Tl Tl Zn Tl Zn Zn Tl Zn Zn Zn Tl, ×1, 14.88, +25.5
Tl Zn Zn Zn Tl Tl Tl Zn Zn Tl Tl Zn Zn Tl Zn Tl, ×1, 14.94, +24.8
Tl Zn Zn Zn Tl Tl Tl Zn Tl Zn Zn Zn Tl Zn Tl Tl, ×1, 14.80, +17.6
Tl Zn Zn Zn Tl Tl Tl Zn Zn Zn Tl Zn Tl Zn Tl Tl, ×1, 14.58, +22.1
Tl Zn Tl Zn Zn Tl Tl Zn Tl Zn Zn Zn Tl Zn Tl Tl, ×1, 14.89, +25.5
Tl Zn Zn Zn Tl Tl Tl Tl Zn Tl Zn Zn Tl Zn Tl Zn, ×1, 14.69, +16.0
Tl Zn Zn Tl Tl Tl Tl Zn Zn Zn Zn Zn Tl Zn Tl Tl, ×1, 14.76, +17.2
Tl Zn Tl Zn Tl Zn Tl Zn Zn Tl Tl Tl Zn Tl Zn Zn, ×1, 15.05, +24.7, left the framework
Tl Zn Zn Zn Tl Tl Tl Tl Zn Tl Tl Zn Zn Zn Zn Tl, ×1, 14.83, +20.5
Tl Zn Tl Zn Tl Tl Tl Zn Zn Zn Zn Tl Tl Zn Tl Zn, ×1, 15.04, +27.6, left the framework
Zn Zn Zn Tl Tl Tl Tl Zn Zn Tl Zn Zn Tl Zn Tl Tl, ×1, 14.86, +28.2
Tl Zn Zn Zn Tl Tl Zn Zn Zn Zn Zn Tl Tl Tl Tl Tl, ×1, 14.77, +19.3, left the framework
Tl Zn Zn Zn Tl Tl Tl Zn Zn Tl Zn Zn Tl Tl Tl Zn, ×1, 14.89, +31.0
Tl Zn Zn Zn Tl Tl Tl Tl Zn Zn Tl Zn Tl Zn Tl Zn, ×1, 14.59, +29.2
Tl Zn Zn Tl Tl Tl Tl Zn Tl Tl Tl Zn Zn Zn Zn Zn, ×1, 15.05, +27.3
Tl Zn Zn Zn Tl Tl Tl Tl Zn Tl Zn Zn Tl Zn Zn Tl, ×1, 14.82, +18.6, left the framework
Tl Zn Zn Zn Zn Tl Tl Zn Zn Zn Zn Tl Tl Tl Tl Tl, ×1, 14.77, +13.0
Tl Zn Zn Zn Tl Tl Tl Zn Zn Tl Zn Zn Tl Zn Tl Tl, ×1, 14.64, +18.7
Tl Zn Zn Zn Tl Tl Zn Zn Zn Zn Tl Tl Zn Tl Tl Tl, ×1, 14.80, +21.2, left the framework
Tl Zn Zn Zn Tl Tl Tl Zn Tl Zn Tl Zn Zn Zn Tl Tl, ×1, 14.76, +20.0
Zn Zn Tl Zn Zn Tl Tl Tl Zn Zn Zn Zn Tl Tl Tl Tl, ×1, 15.11, +26.5, left the framework
Tl Zn Zn Zn Tl Tl Tl Zn Zn Tl Zn Zn Tl Tl Zn Tl, ×1, 14.75, +28.2
Tl Zn Tl Zn Tl Tl Tl Zn Zn Zn Zn Tl Tl Zn Zn Tl, ×1, 14.71, +30.7
Tl Zn Zn Zn Zn Tl Tl Zn Zn Tl Zn Tl Zn Tl Tl Tl, ×1, 14.54, +22.4
Tl Zn Zn Zn Tl Tl Zn Tl Zn Zn Tl Tl Zn Zn Tl Tl, ×1, 14.58, +29.2
Tl Zn Zn Zn Zn Tl Tl Tl Zn Zn Zn Tl Tl Zn Tl Tl, ×1, 14.77, +30.1
Tl Zn Zn Zn Zn Tl Tl Tl Zn Zn Zn Zn Tl Tl Tl Tl, ×1, 14.68, +9.3
Tl Zn Zn Zn Tl Tl Tl Zn Tl Zn Zn Tl Tl Zn Tl Zn, ×1, 14.81, +30.6
Tl Zn Zn Zn Tl Tl Tl Zn Zn Zn Zn Tl Zn Tl Tl Tl, ×1, 14.68, +25.5
Tl Zn Zn Zn Zn Tl Zn Zn Tl Zn Zn Tl Tl Tl Tl Tl, ×1, 14.97, +26.1, left the framework
Tl Zn Zn Zn Tl Tl Tl Zn Zn Tl Zn Tl Tl Zn Zn Tl, ×1, 14.77, +13.0
Tl Zn Zn Zn Tl Tl Tl Zn Zn Zn Tl Tl Tl Zn Tl Zn, ×1, 14.60, +27.6
Tl Zn Zn Zn Tl Tl Tl Zn Tl Zn Tl Tl Zn Zn Zn Tl, ×1, 14.77, +30.3
Tl Zn Zn Tl Tl Tl Tl Zn Zn Zn Zn Tl Tl Zn Tl Zn, ×1, 14.75, +30.9
Tl Zn Zn Zn Zn Tl Tl Tl Zn Tl Zn Zn Zn Tl Tl Tl, ×1, 14.66, +28.0
Tl Zn Zn Zn Tl Tl Tl Tl Zn Zn Zn Tl Zn Zn Tl Tl, ×1, 14.58, +22.1

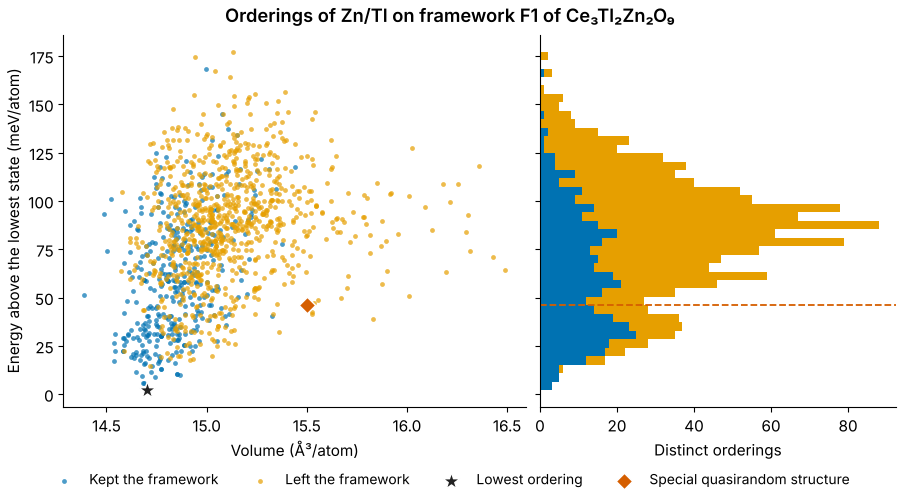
A sample of 1,249 orderings of Zn/Tl in the 64-atom cell of framework F1, weighted towards low energies, lies from +2.2 to +177.3 meV/atom once relaxed. The special quasirandom structure lies at +46.1. In 874 the atoms left the framework.
